# Growing a film: the amorphous limit and substrates: KRbTa3AuO9, polymorph F1

The nominal charges in KRbTa3AuO9 are K +1, Rb +1, Ta +5, Au +1 and O -2.

Five copies of S1, of 120 atoms each, were melted in the learned potential at 3200 K, which is superheated and no melting point, and held there for 8 ps. Each liquid was relaxed as it stood, and also cooled from 2400 to 640 K at 55 K/ps and then relaxed.

To melt it, the crystal was expanded and heated in steps. The slowest element's mean square displacement in each step, as the median of the five, and then in each held liquid over its second half:
```
1200 K  0.37 Å²
1600 K  0.25 Å²
2000 K  1.37 Å²
2500 K  2.34 Å²
3200 K  5.83 Å²
in the liquids: 9.9 10.8 10.9 7.1 5.9 Å²
```

Energies in meV/atom at 0 K. Strongest Bragg peak (S1 has 0.69; above 0.5 not counted as a glass). Share of the nominal anions bonded to another one.
```
melt  quench   E - E(S1)  V/V(S1)  Bragg peak  paired anions
   1  at once     +175.9     1.12        0.09           0.00
   2  at once     +169.8     1.13        0.14           0.03
   3  at once     +169.2     1.08        0.16           0.00
   4  at once     +208.7     1.20        0.11           0.03
   5  at once     +170.9     1.19        0.18           0.00
   1  cooled      +118.5     1.14        0.14           0.00
   2  cooled      +126.4     1.17        0.15           0.00
   3  cooled      +134.5     1.17        0.14           0.00
   4  cooled      +121.9     1.12        0.13           0.00
   5  cooled      +127.8     1.16        0.15           0.00
at once: 5 glasses, lowest +169.2, mean +178.9, standard deviation 16.9
cooled: 5 glasses, lowest +118.5, mean +125.8, standard deviation 6.1
```

The samples are small and were cooled in picoseconds, so a real amorphous film would lie lower, and the limit is an upper bound. The standard deviation is between melts, and leaves out the error of the potential. Only lattices were compared, with nothing calculated of the interface or of reactions at it. Matches in large cells often arise by chance.

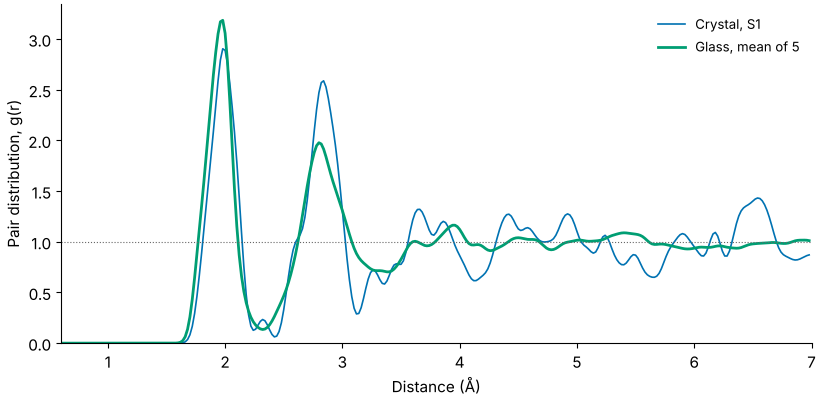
The pair distribution of all atoms in S1 and in the cooled glasses, broadened by 0.05 Å.

Each close polymorph's matches follow. Planes are indexed in the conventional cell on the first line, and a positive strain stretches the film.

```
F1: P-1, a b c 9.479 9.900 11.644, angles 101.9 90.2 118.4, from DFT, at this ordering's positions with shared sites taken as one
substrate  face        film plane  cells, film:substrate  area (Å²)  film's strains (%)
CaF2       (1 1 1)     (1 -1 0)                      1:9      114.2  +2.51 -1.50
Si         (1 1 1)     (1 -1 0)                      1:9      115.1  +2.92 -1.11
substrates that match: 2 of 29
```

```
S25: P-1, a b c 9.631 9.867 11.412, angles 99.9 91.3 117.5, from DFT
substrate  face        film plane  cells, film:substrate  area (Å²)  film's strains (%)
KTaO3      (1 1 1)     (0 1 0)                       1:4      109.9  +1.73 -1.73
ZnO        (0 0 0 1)   (0 1 0)                      1:12      108.5  +1.10 -2.35
CaF2       (1 1 1)     (1 -1 0)                      1:9      114.2  +0.63 +0.04
Si         (1 1 1)     (1 -1 0)                      1:9      115.1  +1.03 +0.45
GaP        (1 1 1)     (1 -1 0)                      1:9      115.3  +1.12 +0.53
substrates that match: 5 of 29
```

```
S45: P-1, a b c 9.639 9.833 11.453, angles 100.0 91.4 117.6, from DFT
substrate  face        film plane  cells, film:substrate  area (Å²)  film's strains (%)
MgAl2O4    (1 1 1)     (0 0 1)                       1:3       84.5  +2.97 -2.30
KTaO3      (1 1 1)     (0 1 0)                       1:4      109.9  +1.66 -2.09
ZnO        (0 0 0 1)   (0 1 0)                      1:12      108.5  +1.02 -2.70
CaF2       (1 1 1)     (1 -1 0)                      1:9      114.2  +0.55 +0.18
Si         (1 1 1)     (1 -1 0)                      1:9      115.1  +0.95 +0.59
GaP        (1 1 1)     (1 -1 0)                      1:9      115.3  +1.04 +0.67
substrates that match: 6 of 29
```

```
S91: P1, a b c 9.656 9.809 11.417, angles 99.9 91.4 117.5, from DFT
substrate  face        film plane  cells, film:substrate  area (Å²)  film's strains (%)
MgAl2O4    (1 1 1)     (0 0 1)                       1:3       84.5  +2.95 -2.32
KTaO3      (1 1 1)     (0 1 0)                       1:4      109.9  +1.57 -1.87
ZnO        (0 0 0 1)   (0 1 0)                      1:12      108.5  +0.94 -2.49
CaF2       (1 1 1)     (1 -1 0)                      1:9      114.2  +0.63 +0.28
Si         (1 1 1)     (1 -1 0)                      1:9      115.1  +1.04 +0.68
GaP        (1 1 1)     (1 -1 0)                      1:9      115.3  +1.12 +0.77
substrates that match: 6 of 29
```

```
S195: P1, a b c 9.529 9.921 11.524, angles 102.1 90.8 117.1, from DFT
substrate  face        film plane  cells, film:substrate  area (Å²)  film's strains (%)
KTaO3      (1 1 1)     (0 1 0)                       1:4      109.9  +2.46 -2.36
ZnO        (0 0 0 1)   (0 1 0)                      1:12      108.5  +1.82 -2.97
CaF2       (1 1 1)     (1 -1 0)                      1:9      114.2  +1.55 -1.49
Si         (1 1 1)     (1 -1 0)                      1:9      115.1  +1.96 -1.10
GaP        (1 1 1)     (1 -1 0)                      1:9      115.3  +2.05 -1.01
substrates that match: 5 of 29
```

```
S281: P1, a b c 9.520 9.841 11.728, angles 101.7 91.1 117.6, from DFT
substrate  face        film plane  cells, film:substrate  area (Å²)  film's strains (%)
Si         (1 1 1)     (1 -1 0)                      1:9      115.1  +2.32 -2.03
GaP        (1 1 1)     (1 -1 0)                      1:9      115.3  +2.41 -1.95
CaF2       (1 1 1)     (1 -1 0)                      1:9      114.2  +1.91 -2.42
LiF        (0 0 1)     (1 -1 0)                     1:15      118.6  +2.86 +0.45
substrates that match: 4 of 29
```

Those substrates' conventional cells, in Å, as relaxed in r²SCAN+rVV10:
```
CaF2     Fm-3m     5.413 5.413 5.413
Si       Fd-3m     5.434 5.434 5.434
KTaO3    Pm-3m     3.982 3.982 3.982
ZnO      P6_3mc    3.231 3.231 5.201
GaP      F-43m     5.439 5.439 5.439
MgAl2O4  Fd-3m     8.064 8.064 8.064
LiF      Fm-3m     3.977 3.977 3.977
```
